# Fermi surface and conduction: CeTm3Ga2, polymorph F1

The bands are VASP's, in r²SCAN, with a Hubbard U where the polymorph has one.

CeTm3Ga2 is treated as an alloy, with no charges.

## Fermi surface and conduction of CeTm3Ga2 (F1)

The values are those of state F1-1, which stands for 64% of the polymorph at 300 K. The other orderings are left out.

The cell, in Å, is the one relaxed in r²SCAN+rVV10, with 24 atoms. Tensors are in its Cartesian frame.

```
    0.0000    -4.7382     0.0000
   -9.4529     0.0000     0.0000
    0.6455     0.0000   -13.0939
```

The density was found in r²SCAN+U, in VASP, with plane waves to 500 eV on a 7×4×3 mesh. The density didn't settle in the first tries, of 100 and 200 steps, which the time below includes. The energy was then minimised directly in 169 steps, and the iterations shown are a restart from those orbitals. 4 atoms start with a moment (parallel, which needn't be the lowest order), and on the density's mesh the cell ends with 5.55 μB. The moments are kept fully ordered at every temperature. U − J is 5.4 eV on Ce, as fixed by linear response in this compound. The levels were then calculated on a 12×6×4 mesh, at 98 distinct points, and BoltzTraP2's Fourier series carried them to a 105×55×45 one. All that took 20089 s on 60 CPUs (AMD EPYC). These are the levels of the 8 bands that come nearest to the Fermi level, in eV from VASP's value of it, at the 98 points where one is nearest.

| k | Band 132↑ | Band 133↑ | Band 134↑ | Band 126↓ | Band 127↓ | Band 128↓ | Band 129↓ | Band 130↓ |
| --- | --- | --- | --- | --- | --- | --- | --- | --- |
| (0.333, 0.333, 0) | −0.183 | −0.087 | 0.105 | −0.279 | −0.092 | 0.001 | 0.167 | 0.214 |
| (0.167, 0, 0.25) | −0.095 | −0.001 | 0.110 | −0.047 | 0.019 | 0.035 | 0.149 | 0.297 |
| (0, 0.5, 0) | −0.074 | −0.012 | −0.002 | −0.299 | −0.108 | 0.034 | 0.054 | 0.262 |
| (0.25, 0.5, 0) | −0.185 | 0.016 | 0.147 | −0.175 | −0.043 | 0.002 | 0.203 | 0.289 |
| (0.25, 0.167, 0.25) | −0.077 | 0.002 | 0.111 | −0.103 | −0.033 | 0.114 | 0.182 | 0.235 |
| (0.417, 0, 0) | −0.143 | −0.052 | 0.003 | −0.137 | −0.035 | −0.020 | 0.191 | 0.228 |
| (0.083, 0, 0.25) | −0.124 | 0.003 | 0.120 | −0.065 | 0.009 | 0.060 | 0.132 | 0.266 |
| (0.167, 0.167, 0.25) | −0.135 | 0.019 | 0.173 | −0.088 | 0.003 | 0.052 | 0.223 | 0.252 |
| (0, 0.5, 0.5) | −0.203 | 0.003 | 0.058 | −0.173 | −0.012 | 0.115 | 0.174 | 0.241 |
| (0.083, 0.5, 0) | −0.169 | −0.004 | 0.045 | −0.246 | −0.094 | −0.017 | 0.132 | 0.166 |
| (0.417, 0.167, 0.5) | −0.180 | −0.090 | 0.004 | −0.206 | −0.144 | 0.043 | 0.196 | 0.261 |
| (0.25, 0.167, 0) | −0.101 | −0.039 | 0.181 | −0.143 | −0.005 | 0.060 | 0.213 | 0.273 |
| (0.333, 0.5, 0.25) | −0.220 | −0.057 | 0.013 | −0.275 | −0.142 | 0.005 | 0.086 | 0.248 |
| (0.25, −0.167, 0.25) | −0.116 | 0.033 | 0.232 | −0.193 | −0.005 | 0.048 | 0.259 | 0.333 |
| (0.083, 0.167, 0.5) | −0.117 | −0.005 | 0.084 | −0.098 | −0.021 | 0.051 | 0.158 | 0.175 |
| (0.083, 0, 0) | −0.147 | −0.015 | 0.251 | −0.133 | 0.006 | 0.056 | 0.168 | 0.391 |
| (0.417, 0.167, 0.25) | −0.210 | −0.046 | 0.006 | −0.231 | −0.203 | −0.015 | 0.214 | 0.264 |
| (0, 0.333, 0.5) | −0.198 | −0.056 | 0.069 | −0.262 | −0.006 | 0.068 | 0.189 | 0.189 |
| (0.417, 0, 0.25) | −0.124 | 0.007 | 0.056 | −0.175 | −0.071 | 0.095 | 0.228 | 0.278 |
| (0, 0.333, 0.25) | −0.178 | 0.007 | 0.151 | −0.300 | −0.069 | 0.031 | 0.144 | 0.298 |
| (0, 0.5, 0.25) | −0.137 | −0.007 | 0.144 | −0.230 | −0.045 | 0.105 | 0.110 | 0.288 |
| (0.083, −0.333, 0.25) | −0.192 | 0.048 | 0.116 | −0.197 | −0.091 | −0.007 | 0.206 | 0.289 |
| (0.083, 0.5, 0.5) | −0.146 | 0.039 | 0.086 | −0.073 | −0.066 | −0.007 | 0.164 | 0.337 |
| (0, 0, 0.25) | −0.189 | 0.008 | 0.084 | −0.141 | −0.039 | −0.027 | 0.221 | 0.233 |
| (0.25, 0, 0.25) | −0.129 | −0.026 | 0.146 | −0.083 | −0.008 | 0.073 | 0.190 | 0.304 |
| (0.417, 0, 0.5) | −0.174 | 0.062 | 0.102 | −0.160 | −0.009 | 0.147 | 0.251 | 0.320 |
| (0.083, 0.333, 0) | −0.198 | −0.018 | 0.155 | −0.217 | −0.144 | 0.010 | 0.104 | 0.259 |
| (0.417, 0.333, 0) | −0.254 | −0.219 | 0.010 | −0.382 | −0.233 | −0.075 | 0.129 | 0.248 |
| (0.417, 0.5, 0) | −0.356 | −0.318 | 0.010 | −0.381 | −0.282 | −0.157 | 0.033 | 0.254 |
| (0.333, 0.333, 0.25) | −0.202 | −0.135 | 0.010 | −0.183 | −0.139 | −0.040 | 0.084 | 0.206 |
| (0.167, 0.167, 0.5) | −0.036 | 0.038 | 0.101 | −0.109 | 0.010 | 0.074 | 0.179 | 0.243 |
| (0.333, 0, 0.25) | −0.064 | 0.011 | 0.083 | −0.109 | −0.060 | 0.150 | 0.226 | 0.291 |
| (0.167, 0.333, 0.25) | −0.094 | 0.011 | 0.230 | −0.150 | −0.086 | 0.116 | 0.167 | 0.339 |
| (0.083, 0.5, 0.25) | −0.118 | 0.032 | 0.083 | −0.173 | −0.049 | 0.011 | 0.140 | 0.280 |
| (0.083, 0.167, 0.25) | −0.157 | −0.045 | 0.169 | −0.101 | −0.076 | −0.012 | 0.127 | 0.325 |
| (0, −0.333, 0.25) | −0.120 | 0.012 | 0.056 | −0.278 | −0.139 | 0.056 | 0.207 | 0.276 |
| (0.25, 0, 0) | −0.137 | −0.014 | 0.162 | −0.051 | 0.017 | 0.021 | 0.251 | 0.292 |
| (0.333, 0.5, 0) | −0.286 | −0.136 | 0.125 | −0.251 | −0.123 | 0.014 | 0.023 | 0.309 |
| (0.083, −0.167, 0.25) | −0.184 | −0.034 | 0.126 | −0.091 | −0.059 | −0.014 | 0.157 | 0.287 |
| (0.333, 0, 0) | −0.071 | −0.036 | 0.074 | −0.106 | −0.015 | 0.096 | 0.203 | 0.291 |
| (0.167, 0, 0.5) | −0.114 | −0.015 | 0.026 | −0.075 | −0.024 | 0.106 | 0.117 | 0.232 |
| (0.083, 0.333, 0.5) | −0.147 | 0.015 | 0.141 | −0.089 | −0.074 | 0.016 | 0.155 | 0.302 |
| (0.417, 0.5, 0.5) | −0.364 | −0.278 | −0.231 | −0.387 | −0.232 | −0.212 | −0.041 | 0.015 |
| (0.5, 0, 0.25) | −0.231 | 0.016 | 0.016 | −0.271 | −0.022 | −0.022 | 0.256 | 0.256 |
| (0.333, −0.333, 0.25) | −0.168 | 0.018 | 0.064 | −0.321 | −0.087 | 0.030 | 0.213 | 0.253 |
| (0, −0.167, 0.25) | −0.197 | −0.018 | 0.021 | −0.191 | −0.122 | −0.074 | 0.164 | 0.251 |
| (0.333, 0.333, 0.5) | −0.167 | −0.064 | 0.036 | −0.206 | −0.178 | 0.018 | 0.136 | 0.222 |
| (0.333, 0.5, 0.5) | −0.191 | −0.145 | −0.018 | −0.232 | −0.108 | −0.057 | 0.115 | 0.137 |
| (0.25, 0.333, 0.25) | −0.052 | −0.019 | 0.129 | −0.151 | −0.050 | 0.074 | 0.146 | 0.282 |
| (0.333, −0.167, 0.25) | −0.153 | 0.019 | 0.083 | −0.201 | −0.036 | 0.053 | 0.237 | 0.310 |
| (0, 0.167, 0.5) | −0.158 | −0.107 | −0.019 | −0.169 | −0.125 | 0.086 | 0.096 | 0.149 |
| (0.083, 0, 0.5) | 0.020 | 0.030 | 0.038 | −0.060 | 0.082 | 0.083 | 0.120 | 0.132 |
| (0.5, 0.333, 0.5) | −0.405 | −0.303 | −0.303 | −0.374 | −0.285 | −0.285 | 0.020 | 0.020 |
| (0.333, 0.167, 0.25) | −0.119 | −0.021 | 0.080 | −0.169 | −0.136 | 0.114 | 0.174 | 0.252 |
| (0.167, 0.5, 0.5) | −0.067 | 0.093 | 0.258 | −0.175 | 0.021 | 0.118 | 0.198 | 0.330 |
| (0.417, 0.167, 0) | −0.169 | −0.055 | −0.027 | −0.213 | −0.137 | −0.024 | 0.192 | 0.200 |
| (0.417, 0.5, 0.25) | −0.354 | −0.230 | −0.136 | −0.465 | −0.270 | −0.144 | 0.024 | 0.142 |
| (0.25, 0.333, 0) | −0.082 | 0.031 | 0.095 | −0.247 | −0.025 | 0.051 | 0.210 | 0.242 |
| (0.167, 0.5, 0.25) | −0.147 | 0.097 | 0.205 | −0.153 | −0.028 | 0.033 | 0.202 | 0.339 |
| (0.25, 0.167, 0.5) | −0.086 | 0.065 | 0.158 | −0.163 | −0.028 | 0.080 | 0.228 | 0.313 |
| (0, 0, 0.5) | −0.176 | −0.129 | 0.064 | −0.112 | −0.051 | 0.029 | 0.040 | 0.152 |
| (0.167, 0, 0) | −0.139 | 0.134 | 0.141 | −0.103 | 0.030 | 0.071 | 0.222 | 0.338 |
| (0.5, 0.5, 0.25) | −0.512 | −0.267 | −0.267 | −0.438 | −0.325 | −0.325 | 0.031 | 0.031 |
| (0.167, 0.167, 0) | −0.163 | 0.079 | 0.159 | −0.117 | −0.033 | 0.060 | 0.185 | 0.320 |
| (0, 0.167, 0.25) | −0.222 | −0.033 | 0.097 | −0.137 | −0.086 | −0.053 | 0.129 | 0.310 |
| (0.25, 0.5, 0.5) | −0.055 | 0.040 | 0.078 | −0.168 | 0.033 | 0.102 | 0.189 | 0.191 |
| (0.25, 0, 0.5) | −0.087 | −0.047 | 0.120 | −0.134 | 0.034 | 0.115 | 0.166 | 0.271 |
| (0.333, 0.167, 0.5) | −0.117 | 0.034 | 0.075 | −0.205 | −0.097 | 0.125 | 0.250 | 0.269 |
| (0, 0.167, 0) | −0.219 | 0.035 | 0.148 | −0.186 | −0.123 | −0.070 | 0.235 | 0.321 |
| (0.083, 0.333, 0.25) | −0.171 | −0.059 | 0.185 | −0.163 | −0.067 | 0.035 | 0.075 | 0.323 |
| (0, 0, 0) | −0.202 | 0.038 | 0.183 | −0.124 | −0.048 | −0.036 | 0.273 | 0.299 |
| (0.167, 0.333, 0) | −0.143 | 0.037 | 0.155 | −0.210 | −0.096 | 0.057 | 0.154 | 0.300 |
| (0.333, 0.167, 0) | −0.114 | −0.039 | 0.121 | −0.169 | −0.100 | 0.087 | 0.173 | 0.307 |
| (0.5, 0.167, 0.25) | −0.344 | −0.045 | −0.045 | −0.333 | −0.156 | −0.156 | 0.247 | 0.247 |
| (0.417, 0.333, 0.5) | −0.274 | −0.256 | −0.153 | −0.323 | −0.249 | −0.128 | 0.045 | 0.104 |
| (0, 0.333, 0) | −0.141 | 0.081 | 0.106 | −0.263 | −0.167 | −0.048 | 0.199 | 0.300 |
| (0.167, 0.5, 0) | −0.166 | 0.065 | 0.104 | −0.194 | −0.052 | −0.048 | 0.215 | 0.226 |
| (0.333, 0, 0.5) | −0.120 | 0.087 | 0.111 | −0.105 | −0.048 | 0.212 | 0.257 | 0.274 |
| (0.167, 0.333, 0.5) | −0.063 | 0.119 | 0.219 | −0.107 | −0.048 | 0.126 | 0.223 | 0.284 |
| (0.167, −0.167, 0.25) | −0.106 | 0.055 | 0.174 | −0.137 | −0.049 | 0.054 | 0.260 | 0.275 |
| (0.417, 0.333, 0.25) | −0.298 | −0.266 | −0.118 | −0.330 | −0.220 | −0.159 | 0.050 | 0.153 |
| (0.417, −0.167, 0.25) | −0.177 | −0.103 | −0.055 | −0.174 | −0.090 | −0.050 | 0.168 | 0.235 |
| (0.25, 0.5, 0.25) | −0.140 | 0.051 | 0.135 | −0.141 | −0.077 | 0.073 | 0.180 | 0.276 |
| (0.5, 0, 0.5) | −0.228 | 0.063 | 0.063 | −0.251 | 0.054 | 0.054 | 0.297 | 0.297 |
| (0.083, 0.167, 0) | −0.110 | −0.055 | 0.205 | −0.137 | −0.088 | 0.056 | 0.088 | 0.370 |
| (0.5, 0, 0) | −0.191 | −0.057 | −0.057 | −0.321 | −0.080 | −0.080 | 0.187 | 0.187 |
| (0.25, 0.333, 0.5) | −0.060 | 0.081 | 0.140 | −0.126 | −0.090 | 0.124 | 0.191 | 0.292 |
| (0.5, 0.167, 0.5) | −0.281 | −0.073 | −0.073 | −0.308 | −0.071 | −0.071 | 0.219 | 0.219 |
| (0.25, −0.333, 0.25) | −0.080 | 0.091 | 0.165 | −0.210 | −0.073 | 0.105 | 0.238 | 0.280 |
| (0.417, −0.333, 0.25) | −0.238 | −0.183 | −0.098 | −0.402 | −0.193 | −0.076 | 0.123 | 0.171 |
| (0.5, 0.5, 0) | −0.497 | −0.217 | −0.217 | −0.458 | −0.276 | −0.276 | 0.085 | 0.085 |
| (0.5, 0.333, 0.25) | −0.445 | −0.240 | −0.240 | −0.383 | −0.282 | −0.282 | 0.086 | 0.086 |
| (0.167, −0.333, 0.25) | −0.099 | 0.129 | 0.175 | −0.152 | −0.090 | 0.087 | 0.227 | 0.297 |
| (0.5, 0.167, 0) | −0.286 | −0.096 | −0.096 | −0.297 | −0.169 | −0.169 | 0.168 | 0.168 |
| (0.5, −0.167, 0.25) | −0.225 | −0.145 | −0.145 | −0.276 | −0.098 | −0.098 | 0.170 | 0.170 |
| (0.5, 0.5, 0.5) | −0.464 | −0.404 | −0.404 | −0.418 | −0.348 | −0.348 | −0.101 | −0.101 |
| (0.5, −0.333, 0.25) | −0.376 | −0.227 | −0.227 | −0.326 | −0.281 | −0.281 | 0.105 | 0.105 |
| (0.5, 0.333, 0) | −0.390 | −0.181 | −0.181 | −0.368 | −0.225 | −0.225 | 0.136 | 0.136 |

For the density VASP printed:

```
       N       E                     dE             d eps       ncg     rms          rms(c)
DAV:   1    -0.646038106839E+03   -0.64604E+03   -0.85896E-05 15720   0.405E-02    0.315E-02
DAV:   2    -0.646038092922E+03    0.13917E-04   -0.22470E-05 12860   0.289E-02    0.137E-02
DAV:   3    -0.646038092190E+03    0.73246E-06   -0.96185E-06 12000   0.164E-02    0.715E-03
DAV:   4    -0.646038092399E+03   -0.20875E-06   -0.44418E-06 11070   0.962E-03    0.571E-03
DAV:   5    -0.646038092369E+03    0.29097E-07   -0.30623E-06 10250   0.767E-03
   1 F= -.64603809E+03 E0= -.64600133E+03  d E =-.735173E-01  mag=     5.5529
```

### The Fermi surface

Counting the electrons on the fine mesh at 300 K puts the Fermi level −1 meV from VASP's. The sheets are:

| Band | Share of the zone filled | States per eV and cell | Speed (10⁶ m/s) | Width (eV) |
| --- | --- | --- | --- | --- |
| 132↑ | 0.983 | 0.577 | 0.13 | 0.53 |
| 133↑ | 0.558 | 4.83 | 0.15 | 0.54 |
| 134↑ | 0.222 | 1.82 | 0.20 | 0.66 |
| 126↓ | 0.991 | 0.342 | 0.11 | 0.42 |
| 127↓ | 0.847 | 3.40 | 0.13 | 0.43 |
| 128↓ | 0.359 | 3.87 | 0.17 | 0.56 |
| 129↓ | 0.029 | 0.617 | 0.18 | 0.40 |
| 130↓ | 0.012 | 0.194 | 0.25 | 0.49 |

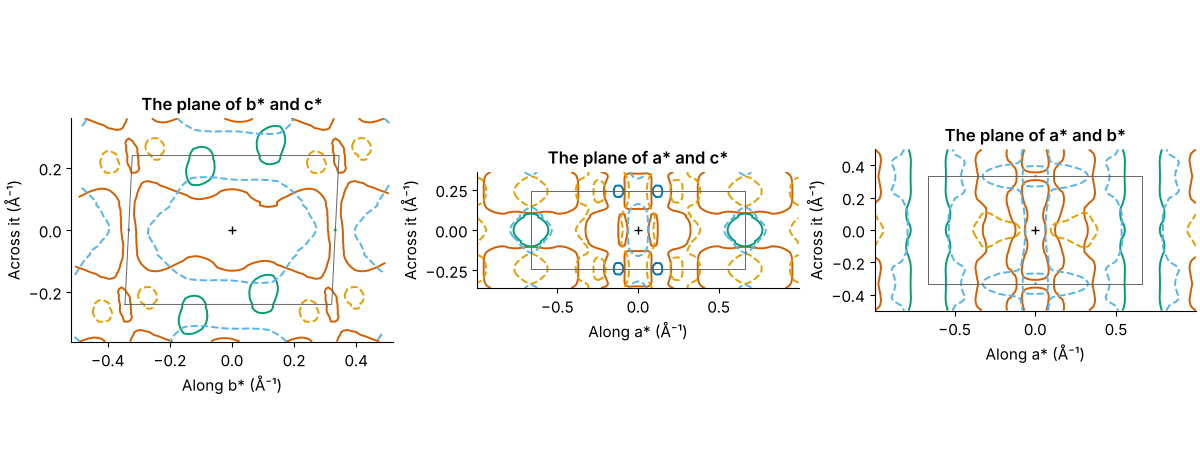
The Fermi surface of CeTm3Ga2 (F1), cut by three planes through Γ, which the cross marks. The grey outline is one cell of the reciprocal lattice, whose a*, b* and c* lie along the Cartesian directions (0.00, −1.00, 0.00), (−1.00, 0.00, −0.05) and (0.00, 0.00, −1.00). Colours tell the bands apart. Dashed lines are those of spin ↓, the minority.

### Conduction

With one time τ between collisions, σ/τ = e² ∑ vv (−∂f/∂E) over a unit volume. At 300 K, in 10¹⁹ S/(m s), it is:

```
    3.683     0.000    -0.122
    0.000     4.983     0.000
   -0.122     0.000     2.170
```

Each principal value gives a plasma energy ħ√(σ/τε₀). With one free path λ instead, σ/λ is the same sum with each term over its speed. In 10¹⁴ S/m² it is:

```
    2.074     0.000    -0.052
    0.000     2.739     0.000
   -0.052     0.000     1.351
```

8 bands cross the Fermi level, with 0.65 states per eV and atom and a root mean square speed of 0.16×10⁶ m/s. The unscreened plasma energies along the principal axes are 1.0, 1.3 and 1.6 eV. The product of the resistivity and the free path is 49×10⁻¹⁶ Ω m², the inverse of the mean σ/λ, which is for grains side by side.

| T (K) | Fermi level (meV) | States per eV and atom | σ/τ (S/(m s)) | σ/τ on the coarser mesh | S (μV/K) | S on the coarser mesh |
| --- | --- | --- | --- | --- | --- | --- |
| 300 | −1 | 0.654 | 3.61×10¹⁹ | 2.28×10¹⁹ | +8.1 | +8.7 |
| 600 | +1 | 0.651 | 3.58×10¹⁹ | 2.27×10¹⁹ | +14.5 | +19.7 |
| 900 | +2 | 0.657 | 3.58×10¹⁹ | 2.25×10¹⁹ | +15.1 | +21.6 |

### Limits

With the bands that adjoin them, those at the Fermi level span at least 2.2 eV. A large cell folds its bands, so one band's width doesn't show that the electrons are localised. Two bands touch within 0.1 eV of the Fermi level. The Fourier series rounds that crossing, which tends to make the density of states too high and the speeds too low. Spin–orbit coupling is left out, though it's strong in the open f shell of Ce. So the moments are of spin alone, and wherever f states carry the current these values may be off by far more than their error bars. That shell's filling is the one in which the run settled, and wasn't compared with others. A mesh twice as coarse, on the same density, changes the mean σ/τ by 37%, and a Fourier series smooths the places where bands cross. Spin–orbit coupling is left out. The time between collisions wasn't calculated, since that needs the coupling to phonons, so no resistivity is predicted. One time for all carriers often gives a metal's Seebeck coefficient the wrong sign.
